# The orderings of Mn5Co3F26 on framework F3

The nominal charges in Mn5Co3F26 are Mn +4, Co +2 and F -1. This lists ways in which its elements can be arranged on one framework, each relaxed, atoms and cell together. These energies come from a learned interatomic potential, not from DFT, and are for static structures at zero pressure.

Framework F3 was taken from state S37. In its cell of 34 atoms, Mn and Co share sites, which gives 56 arrangements. With the shared sites taken as alike it has space group Pc, and 2 symmetry operations map the cell on itself. Symmetry leaves 28 distinct ones, and all were relaxed.

The mean cell, in Å and degrees: a 4.995, b 5.261, c 16.555, α 99.5, β 90.4, γ 90.1
Its other atoms, in fractional coordinates:
F 0.516 0.874 0.214
F 0.633 0.484 0.779
F 0.669 0.371 0.214
F 0.513 0.993 0.780
F 0.040 0.558 0.430
F 0.725 0.840 0.911
F 0.956 0.997 0.132
F 0.152 0.051 0.431
F 0.233 0.846 0.562
F 0.224 0.497 0.132
F 0.444 0.340 0.911
F 0.458 0.689 0.351
F 0.530 0.482 0.483
F 0.033 0.226 0.998
F 0.140 0.614 0.828
F 0.221 0.272 0.697
F 0.012 0.812 0.268
F 0.726 0.189 0.351
F 0.926 0.774 0.696
F 0.535 0.112 0.047
F 0.140 0.726 0.998
F 0.647 0.975 0.483
F 0.952 0.348 0.563
F 0.168 0.309 0.269
F 0.028 0.123 0.828
F 0.641 0.612 0.047
The shared sites:
1 0.341 0.593 0.242
2 0.337 0.773 0.464
3 0.841 0.093 0.242
4 0.323 0.302 0.796
5 0.848 0.273 0.464
6 0.836 0.918 0.021
7 0.834 0.802 0.795
8 0.337 0.418 0.021

Each line gives the elements on the shared sites in that order, the space group before relaxing if it isn't P1, the number of arrangements that symmetry makes the same as this one, the relaxed volume in Å³/atom, and the energy in meV per atom above the lowest state of Mn5Co3F26 that the search found. 

Mn Co Mn Mn Mn Mn Co Co, ×2, 12.58, +6.3
Mn Mn Mn Mn Co Co Mn Co, ×2, 12.59, +6.1
Mn Mn Co Mn Mn Co Co Mn, ×2, 12.60, +9.3
Mn Co Co Mn Co Mn Mn Mn, ×2, 12.79, +32.0
Mn Mn Mn Mn Co Mn Co Co, ×2, 12.60, +6.5
Mn Mn Co Co Mn Mn Co Mn, ×2, 12.72, +31.9
Mn Mn Mn Co Co Mn Mn Co, ×2, 12.59, +6.4
Mn Mn Co Co Mn Mn Mn Co, ×2, 12.60, +7.9
Mn Mn Mn Co Co Mn Co Mn, ×2, 12.74, +31.0
Mn Mn Mn Mn Co Co Co Mn, ×2, 12.61, +6.7
Co Mn Mn Mn Mn Mn Co Co, ×2, 12.60, +9.2
Mn Mn Co Mn Mn Mn Co Co, ×2, 12.60, +7.9
Mn Mn Co Mn Mn Co Mn Co, ×2, 12.57, +8.2
Co Mn Co Mn Co Mn Mn Mn, ×2, 12.62, +7.5
Mn Mn Co Co Co Mn Mn Mn, ×2, 12.64, +7.1
Mn Mn Mn Co Mn Mn Co Co, ×2, 12.72, +30.6
Mn Co Mn Mn Co Mn Mn Co, ×2, 12.76, +32.4
Mn Mn Co Mn Co Mn Co Mn, ×2, 12.63, +7.3
Co Mn Mn Mn Co Mn Co Mn, ×2, 12.62, +7.2
Mn Mn Mn Mn Mn Co Co Co, ×2, 12.56, +6.2
Co Mn Co Mn Mn Mn Mn Co, ×2, 12.58, +8.8
Mn Mn Co Mn Co Co Mn Mn, ×2, 12.61, +9.4
Mn Co Co Mn Mn Mn Co Mn, ×2, 12.61, +7.0
Co Mn Mn Mn Co Mn Mn Co, ×2, 12.59, +9.4
Mn Mn Co Mn Co Mn Mn Co, ×2, 12.62, +8.3
Mn Co Mn Mn Co Mn Co Mn, ×2, 12.80, +32.1
Mn Co Co Mn Mn Mn Mn Co, ×2, 12.60, +8.0
Co Mn Co Mn Mn Mn Co Mn, ×2, 12.61, +7.1

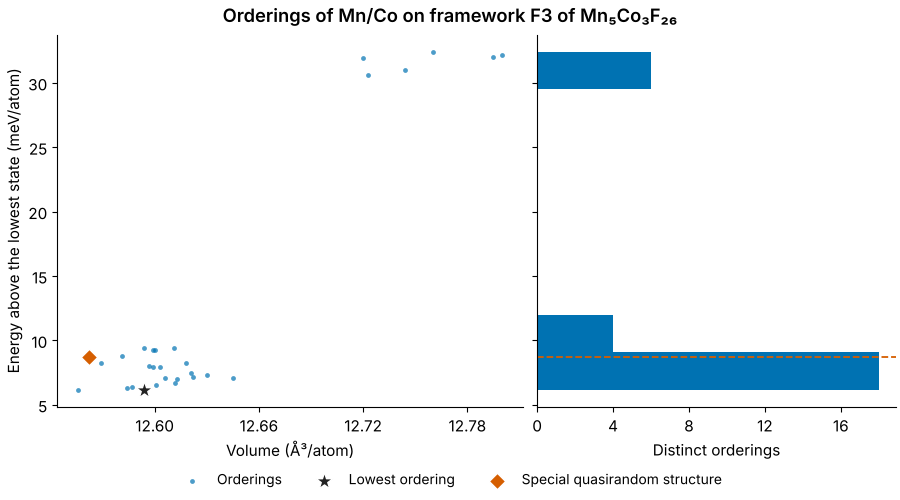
The 28 distinct orderings of Mn/Co in the 34-atom cell of framework F3 lie from +6.1 to +32.4 meV/atom once relaxed. The special quasirandom structure lies at +8.7. The mean over all arrangements is +12.8.
